# Raman spectrum: CsRbAgBrF2, polymorph F1

The nominal charges in CsRbAgBrF2 are Cs +1, Rb +1, Ag +1, Br -1 and F -1.

The state of this polymorph that was run is S1.

## The Raman tensors

A vibration scatters light if it changes the polarisability. The modes are from r²SCAN+rVV10. Third-order perturbation theory in r²SCAN, in our DFT code, gives how a shift of each atom changes the cell's polarisability. It bounds its own error by the change between its k-meshes and by a sum rule.

It returned these slopes of the polarisability in Å², for a shift of each atom along each axis, and 1 Å² as the bound on any one's error. They were then made to sum to zero over the atoms, and averaged over the symmetry.

| Atom | Shift | xx | yy | zz | yz | xz | xy |
| --- | --- | --- | --- | --- | --- | --- | --- |
| F1 | x | 0.0000 | 0.0000 | 0.0000 | 0.0000 | 0.2264 | -0.2676 |
| F1 | y | 0.3355 | -0.4584 | -0.4366 | 0.2562 | 0.0000 | 0.0000 |
| F1 | z | 0.4096 | 0.4000 | 0.9770 | -0.5850 | 0.0000 | 0.0000 |
| F2 | x | 0.0000 | 0.0000 | 0.0000 | 0.0000 | 0.2264 | 0.2676 |
| F2 | y | -0.3355 | 0.4584 | 0.4366 | 0.2562 | 0.0000 | 0.0000 |
| F2 | z | 0.4096 | 0.4000 | 0.9770 | 0.5850 | 0.0000 | 0.0000 |
| F3 | x | 0.0000 | 0.0000 | 0.0000 | 0.0000 | -0.2264 | -0.2676 |
| F3 | y | 0.3355 | -0.4584 | -0.4366 | -0.2562 | 0.0000 | 0.0000 |
| F3 | z | -0.4096 | -0.4000 | -0.9770 | -0.5850 | 0.0000 | 0.0000 |
| F4 | x | 0.0000 | 0.0000 | 0.0000 | 0.0000 | -0.2264 | 0.2676 |
| F4 | y | -0.3355 | 0.4584 | 0.4366 | -0.2562 | 0.0000 | 0.0000 |
| F4 | z | -0.4096 | -0.4000 | -0.9770 | 0.5850 | 0.0000 | 0.0000 |
| Br1 | x | 0.0000 | 0.0000 | 0.0000 | 0.0000 | 1.1587 | 0.0000 |
| Br1 | y | 0.0000 | 0.0000 | 0.0000 | 1.5332 | 0.0000 | 0.0000 |
| Br1 | z | -2.8084 | 1.2133 | 2.9685 | 0.0000 | 0.0000 | 0.0000 |
| Br2 | x | 0.0000 | 0.0000 | 0.0000 | 0.0000 | -1.1587 | 0.0000 |
| Br2 | y | 0.0000 | 0.0000 | 0.0000 | -1.5332 | 0.0000 | 0.0000 |
| Br2 | z | 2.8084 | -1.2133 | -2.9685 | 0.0000 | 0.0000 | 0.0000 |
| Rb1 | x | 0.0000 | 0.0000 | 0.0000 | 0.0000 | 0.6980 | 0.0000 |
| Rb1 | y | 0.0000 | 0.0000 | 0.0000 | -0.2013 | 0.0000 | 0.0000 |
| Rb1 | z | 0.2928 | -0.4266 | -0.9359 | 0.0000 | 0.0000 | 0.0000 |
| Rb2 | x | 0.0000 | 0.0000 | 0.0000 | 0.0000 | -0.6980 | 0.0000 |
| Rb2 | y | 0.0000 | 0.0000 | 0.0000 | 0.2013 | 0.0000 | 0.0000 |
| Rb2 | z | -0.2928 | 0.4266 | 0.9359 | 0.0000 | 0.0000 | 0.0000 |
| Ag1 | x | 0.0000 | 0.0000 | 0.0000 | 0.0000 | -0.0336 | 0.0000 |
| Ag1 | y | 0.0000 | 0.0000 | 0.0000 | 0.1227 | 0.0000 | 0.0000 |
| Ag1 | z | -4.0863 | -0.0467 | 1.7616 | 0.0000 | 0.0000 | 0.0000 |
| Ag2 | x | 0.0000 | 0.0000 | 0.0000 | 0.0000 | 0.0336 | 0.0000 |
| Ag2 | y | 0.0000 | 0.0000 | 0.0000 | -0.1227 | 0.0000 | 0.0000 |
| Ag2 | z | 4.0863 | 0.0467 | -1.7616 | 0.0000 | 0.0000 | 0.0000 |
| Cs1 | x | 0.0000 | 0.0000 | 0.0000 | 0.0000 | 0.0939 | 0.0000 |
| Cs1 | y | 0.0000 | 0.0000 | 0.0000 | -0.2636 | 0.0000 | 0.0000 |
| Cs1 | z | -0.1010 | 0.0014 | -0.7952 | 0.0000 | 0.0000 | 0.0000 |
| Cs2 | x | 0.0000 | 0.0000 | 0.0000 | 0.0000 | -0.0939 | 0.0000 |
| Cs2 | y | 0.0000 | 0.0000 | 0.0000 | 0.2636 | 0.0000 | 0.0000 |
| Cs2 | z | 0.1010 | -0.0014 | 0.7952 | 0.0000 | 0.0000 | 0.0000 |

Summing over the atoms with a mode's eigenvector, over the roots of the masses, gives its Raman tensor, in Å²/√amu. A degenerate mode has one for each partner.

| cm⁻¹ | Symmetry | xx | yy | zz | yz | xz | xy |
| --- | --- | --- | --- | --- | --- | --- | --- |
| 35.1 | B3g | 0.000 | 0.000 | 0.000 | -0.029 | 0.000 | 0.000 |
| 42.2 | B2g | 0.000 | 0.000 | 0.000 | 0.000 | -0.114 | 0.000 |
| 46.8 | B2g | 0.000 | 0.000 | 0.000 | 0.000 | 0.043 | 0.000 |
| 50.2 | B3g | 0.000 | 0.000 | 0.000 | -0.146 | 0.000 | 0.000 |
| 55.8 | Ag | 0.098 | 0.050 | 0.119 | 0.000 | 0.000 | 0.000 |
| 68.7 | Ag | 0.073 | 0.054 | -0.058 | 0.000 | 0.000 | 0.000 |
| 71.5 | B2g | 0.000 | 0.000 | 0.000 | 0.000 | 0.026 | 0.000 |
| 73.1 | B3g | 0.000 | 0.000 | 0.000 | 0.178 | 0.000 | 0.000 |
| 98.2 | Ag | 0.055 | -0.047 | -0.176 | 0.000 | 0.000 | 0.000 |
| 105.9 | B3g | 0.000 | 0.000 | 0.000 | -0.053 | 0.000 | 0.000 |
| 126.9 | B3g | 0.000 | 0.000 | 0.000 | 0.081 | 0.000 | 0.000 |
| 131.0 | Ag | 0.654 | -0.172 | -0.569 | 0.000 | 0.000 | 0.000 |
| 140.3 | B1g | 0.000 | 0.000 | 0.000 | 0.000 | 0.000 | 0.123 |
| 141.1 | B2g | 0.000 | 0.000 | 0.000 | 0.000 | 0.073 | 0.000 |
| 172.8 | B2g | 0.000 | 0.000 | 0.000 | 0.000 | 0.187 | 0.000 |
| 203.0 | Ag | -0.306 | 0.076 | -0.030 | 0.000 | 0.000 | 0.000 |
| 237.2 | B3g | 0.000 | 0.000 | 0.000 | -0.290 | 0.000 | 0.000 |
| 308.2 | Ag | -0.171 | -0.276 | -0.419 | 0.000 | 0.000 | 0.000 |

## The lines of a powder

A powder sees only a tensor's mean a and its anisotropy γ, summed in squares over any partners. The activity, here for each primitive cell, is 45a² + 7γ², and the depolarisation ratio is 3γ²/(45a² + 4γ²), which is 0.75 unless the mode keeps the whole symmetry. For the strongest line, at 131 cm⁻¹ (Ag), a² = 0.0009 and γ² = 1.1683 Å⁴/amu, so 45a² + 7γ² = 8.22. A line's area is the activity times (ν₀ − ν)⁴ (n + 1)/ν, where ν₀ is the laser's 18,797 cm⁻¹ and n is the mode's occupation, here 1.144 at 300 K. As the share of the light that is sent straight back, this line's is 32.0 × 10⁻⁹ per cm and steradian.

| cm⁻¹ | Symmetry | a² | γ² | Activity (Å⁴/amu) | Depolarisation | Area (strongest = 100) | Kinetic energy and motion |
| --- | --- | --- | --- | --- | --- | --- | --- |
| 35.1 | B3g | 0 | 0.0026 | 0.0180 | 0.75 | 2.5 | Ag 59%, Cs 35% |
| 42.2 | B2g | 0 | 0.0391 | 0.274 | 0.75 | 26.9 | Ag 55%, Br 27% |
| 46.8 | B2g | 0 | 0.0056 | 0.0391 | 0.75 | 3.1 | Cs 79% |
| 50.2 | B3g | 0 | 0.0638 | 0.447 | 0.75 | 31.4 | Cs 31%, Ag 29%, Br 27% |
| 55.8 | Ag | 0.0079 | 0.0038 | 0.384 | 0.03 | 22.2 | Cs 63%, Ag 19%, Br 15% |
| 68.7 | Ag | 0.0005 | 0.0150 | 0.129 | 0.54 | 5.0 | Ag 36%, Cs 32%, Br 24% |
| 71.5 | B2g | 0 | 0.0021 | 0.0146 | 0.75 | 0.5 | Rb 73% |
| 73.1 | B3g | 0 | 0.0946 | 0.662 | 0.75 | 23.1 | Br 69% |
| 98.2 | Ag | 0.0031 | 0.0403 | 0.422 | 0.40 | 8.6 | Rb 94% |
| 105.9 | B3g | 0 | 0.0085 | 0.0598 | 0.75 | 1.1 | Rb 47%, F 27%, Cs 20% |
| 126.9 | B3g | 0 | 0.0196 | 0.137 | 0.75 | 1.8 | F 64%, Rb 34% |
| 131.0 | Ag | 0.0009 | 1.17 | 8.22 | 0.74 | 100.0 | Br 60%, Ag 37% |
| 140.3 | B1g | 0 | 0.0452 | 0.317 | 0.75 | 3.4 | F 100% |
| 141.1 | B2g | 0 | 0.0159 | 0.111 | 0.75 | 1.2 | F 68%, Rb 16% |
| 172.8 | B2g | 0 | 0.105 | 0.736 | 0.75 | 5.6 | Br 58%, Ag 28% |
| 203.0 | Ag | 0.0074 | 0.117 | 1.15 | 0.44 | 6.7 | F 96% |
| 237.2 | B3g | 0 | 0.252 | 1.76 | 0.75 | 8.0 | F 96%; stretches Ag–F |
| 308.2 | Ag | 0.0833 | 0.0465 | 4.07 | 0.04 | 12.3 | F 93%; stretches Ag–F |

The Raman tensors are static ones, which hold for a laser well below the crystal's electronic transitions. On its k-mesh, r²SCAN+rVV10 gives 2.95 eV for both the gap and the smallest direct gap. The r²SCAN run for the field gives a gap of 3.01 eV on its own mesh. HSE06 gives 3.88 eV, on the mesh of its run in a field. The laser's 2.33 eV is 0.62 eV below the smallest calculated gap, where the approach to resonance can already strengthen some lines more than others.

These gaps are only a guide to where absorption starts, since semilocal functionals tend to make gaps too small, a k-mesh can miss the band edges, and excitons are left out. The modes' frequencies and symmetries don't depend on the laser, but the strengths are those of scattering far from resonance, and a spectrum measured with this laser may have different ones.

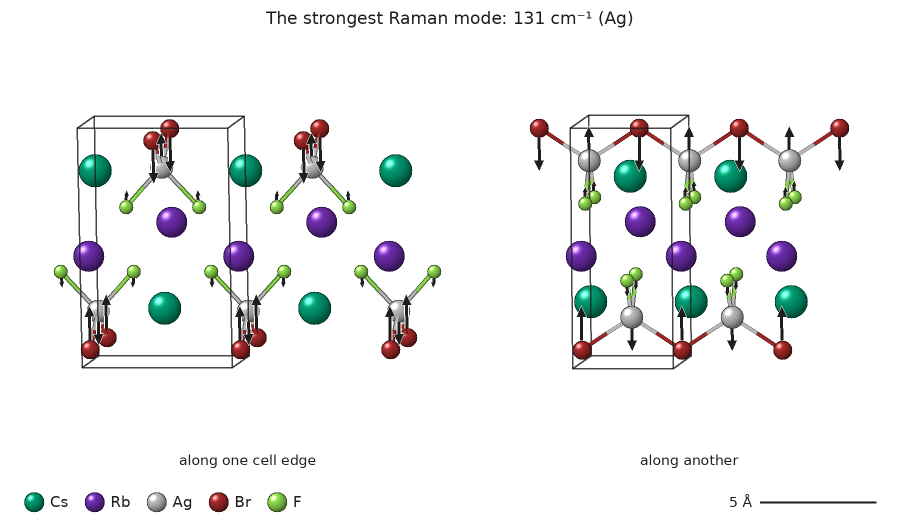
The strongest Raman mode of polymorph F1 of CsRbAgBrF2, at 131 cm⁻¹ (Ag). Its kinetic energy and motion: Br 60%, Ag 37%. The arrows give the atoms' displacements, much enlarged and seen along two edges of the cell. Those under 15% of the largest are left out.

With each line a Lorentzian of 6 cm⁻¹, an assumed width, the spectrum's peaks are as follows, in % of the tallest.

| cm⁻¹ | Height |
| --- | --- |
| 42 | 33.1 |
| 50 | 41.4 |
| 55 | 32.2 |
| 73 | 26.7 |
| 98 | 10.2 |
| 131 | 100.0 |
| 173 | 6.2 |
| 203 | 6.9 |
| 237 | 8.0 |
| 308 | 12.2 |

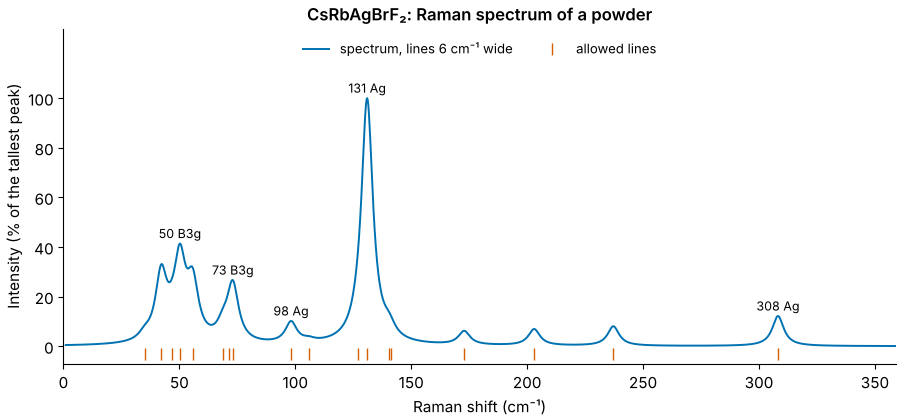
The Stokes Raman spectrum of a powder of polymorph F1 of CsRbAgBrF2, for a laser at 532 nm and 300 K, with resonance left out, with an assumed width of 6 cm⁻¹. The ticks mark every real line that symmetry allows.

## Error bars

The program's bound of 1 Å² is 24% of the largest slope, 4.09 Å². An area goes as a slope's square, so the strongest lines' areas are within about 49%, and weak lines' less well.

The error bars are numerical, and rounded up. They leave out the functional's own error, which is usually the larger, and all effects of temperature.

```
Our DFT code, r²SCAN, the Raman tensors by third-order perturbation theory: 12 atoms (Pmmn at rest), 5×4×3 k-points, 500 eV, 8.0 min on 16 CPU threads (Intel(R) Xeon(R) Processor)
```

## Limits

The polarisability is the static one. Widths are assumed, and overtones and longitudinal lines are left out.
